# Thermoelectric transport: Na2Li3In2Cu3Ag2Sn4S2O12, polymorph F1

The bands are VASP's, in r²SCAN, with a Hubbard U where the polymorph has one.

The nominal charges in Na2Li3In2Cu3Ag2Sn4S2O12 are Na +1, Li +1, In +1, Cu +1, Ag +1, Sn +4, S -2 and O -2.

## Thermoelectric transport in Na2Li3In2Cu3Ag2Sn4S2O12 (F1)

The values are those of state F1-1, which stands for the polymorph. The bands, and any rates of scattering, are those of the calculation of the carriers.

### From the bands alone

The Seebeck coefficient S is the mean entropy that a carrier takes with it, over its charge. It depends on how the time between collisions changes with energy, and not on its size, so with few carriers, all of one kind, the bands nearly settle it. Rigid bands are filled to each doping. Two simple models show how much it hangs on the scattering: one time for all carriers, and a rate in proportion to the density of states, as sound waves give. σ/τ is the conductivity for each second of that one time. A mean S is tr(σS)/tr σ, in which each direction counts by its conductivity, so off-diagonal terms can put it outside the three entries shown. The second model's rate can turn the sign of S, which is that model's doing and no prediction. Where heat excites about as many carriers as the doping gives, electrons and holes cancel in S, which then hangs on the gap and on the ratio of their times.

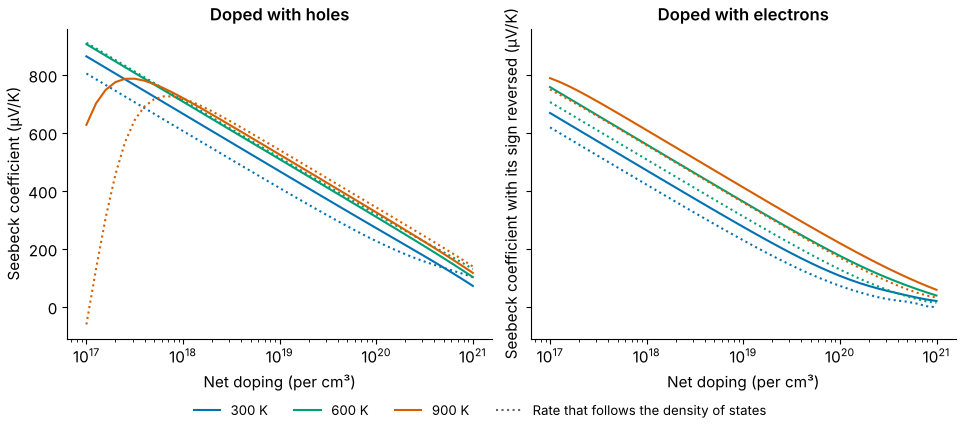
The Seebeck coefficient of Na2Li3In2Cu3Ag2Sn4S2O12 (F1) from its bands alone, for grains side by side. Solid lines give every carrier the same time between collisions, and dotted ones a rate of scattering in proportion to the density of states.

With holes, BoltzTraP2's sums give the following, with S in μV/K:

| T (K) | Net doping per cm³ | Fermi level into the band (eV) | S xx | S yy | S zz | Mean S | Mean S in the second model | σ/τ (S/(m s)) |
| --- | --- | --- | --- | --- | --- | --- | --- | --- |
| 300 | 10¹⁷ | −0.196 | +899 | +802 | +828 | +864 | +805 | 1.13×10¹⁵ |
| 300 | 3×10¹⁷ | −0.168 | +805 | +707 | +733 | +770 | +710 | 3.39×10¹⁵ |
| 300 | 10¹⁸ | −0.136 | +701 | +603 | +630 | +666 | +607 | 1.13×10¹⁶ |
| 300 | 3×10¹⁸ | −0.108 | +606 | +509 | +535 | +571 | +512 | 3.39×10¹⁶ |
| 300 | 10¹⁹ | −0.077 | +502 | +405 | +432 | +468 | +410 | 1.13×10¹⁷ |
| 300 | 3×10¹⁹ | −0.048 | +408 | +312 | +338 | +374 | +319 | 3.36×10¹⁷ |
| 300 | 10²⁰ | −0.014 | +304 | +211 | +236 | +272 | +227 | 1.09×10¹⁸ |
| 300 | 3×10²⁰ | +0.020 | +209 | +121 | +144 | +179 | +159 | 3.10×10¹⁸ |
| 300 | 10²¹ | +0.073 | +94 | +17 | +35 | +72 | +102 | 8.39×10¹⁸ |
| 600 | 10¹⁷ | −0.449 | +925 | +857 | +879 | +906 | +911 | 8.31×10¹⁴ |
| 600 | 3×10¹⁷ | −0.392 | +830 | +763 | +785 | +811 | +817 | 2.49×10¹⁵ |
| 600 | 10¹⁸ | −0.330 | +726 | +659 | +681 | +708 | +713 | 8.31×10¹⁵ |
| 600 | 3×10¹⁸ | −0.273 | +632 | +564 | +586 | +613 | +618 | 2.49×10¹⁶ |
| 600 | 10¹⁹ | −0.210 | +528 | +460 | +482 | +509 | +515 | 8.29×10¹⁶ |
| 600 | 3×10¹⁹ | −0.153 | +433 | +366 | +388 | +414 | +421 | 2.48×10¹⁷ |
| 600 | 10²⁰ | −0.088 | +328 | +261 | +283 | +310 | +319 | 8.14×10¹⁷ |
| 600 | 3×10²⁰ | −0.025 | +230 | +164 | +187 | +214 | +229 | 2.34×10¹⁸ |
| 600 | 10²¹ | +0.062 | +114 | +51 | +76 | +103 | +131 | 6.68×10¹⁸ |
| 900 | 10¹⁷ | −0.708 | +737 | −360 | +262 | +628 | −61 | 8.21×10¹⁴ |
| 900 | 3×10¹⁷ | −0.625 | +811 | +457 | +704 | +788 | +629 | 2.08×10¹⁵ |
| 900 | 10¹⁸ | −0.532 | +731 | +653 | +698 | +720 | +718 | 6.77×10¹⁵ |
| 900 | 3×10¹⁸ | −0.447 | +638 | +590 | +613 | +629 | +643 | 2.03×10¹⁶ |
| 900 | 10¹⁹ | −0.353 | +534 | +490 | +510 | +525 | +541 | 6.75×10¹⁶ |
| 900 | 3×10¹⁹ | −0.267 | +439 | +396 | +415 | +431 | +447 | 2.02×10¹⁷ |
| 900 | 10²⁰ | −0.171 | +335 | +291 | +311 | +326 | +343 | 6.64×10¹⁷ |
| 900 | 3×10²⁰ | −0.079 | +237 | +195 | +214 | +229 | +248 | 1.92×10¹⁸ |
| 900 | 10²¹ | +0.042 | +120 | +88 | +106 | +117 | +139 | 5.60×10¹⁸ |

With four different tenths of the k-points left out of the fit, the mean S at 300 K and 10¹⁹ holes per cm³ is +468.2, +468.0, +467.7 and +467.7.

With electrons, BoltzTraP2's sums give the following, with S in μV/K:

| T (K) | Net doping per cm³ | Fermi level into the band (eV) | S xx | S yy | S zz | Mean S | Mean S in the second model | σ/τ (S/(m s)) |
| --- | --- | --- | --- | --- | --- | --- | --- | --- |
| 300 | 10¹⁷ | −0.137 | −669 | −668 | −673 | −669 | −619 | 3.55×10¹⁵ |
| 300 | 3×10¹⁷ | −0.108 | −575 | −573 | −578 | −574 | −525 | 1.07×10¹⁶ |
| 300 | 10¹⁸ | −0.077 | −471 | −469 | −475 | −471 | −421 | 3.55×10¹⁶ |
| 300 | 3×10¹⁸ | −0.047 | −377 | −375 | −381 | −377 | −328 | 1.06×10¹⁷ |
| 300 | 10¹⁹ | −0.013 | −276 | −274 | −279 | −276 | −230 | 3.54×10¹⁷ |
| 300 | 3×10¹⁹ | +0.024 | −189 | −187 | −192 | −188 | −147 | 1.06×10¹⁸ |
| 300 | 10²⁰ | +0.084 | −108 | −103 | −109 | −107 | −72 | 3.44×10¹⁸ |
| 300 | 3×10²⁰ | +0.181 | −61 | −48 | −55 | −56 | −28 | 9.62×10¹⁸ |
| 300 | 10²¹ | +0.370 | −31 | −25 | +1 | −20 | +1 | 2.39×10¹⁹ |
| 600 | 10¹⁷ | −0.329 | −763 | −751 | −758 | −758 | −707 | 3.37×10¹⁵ |
| 600 | 3×10¹⁷ | −0.272 | −669 | −657 | −663 | −664 | −612 | 1.01×10¹⁶ |
| 600 | 10¹⁸ | −0.209 | −565 | −553 | −560 | −560 | −508 | 3.37×10¹⁶ |
| 600 | 3×10¹⁸ | −0.152 | −471 | −459 | −465 | −466 | −414 | 1.01×10¹⁷ |
| 600 | 10¹⁹ | −0.087 | −368 | −356 | −362 | −363 | −312 | 3.36×10¹⁷ |
| 600 | 3×10¹⁹ | −0.024 | −277 | −264 | −270 | −271 | −221 | 1.00×10¹⁸ |
| 600 | 10²⁰ | +0.058 | −183 | −168 | −173 | −176 | −129 | 3.26×10¹⁸ |
| 600 | 3×10²⁰ | +0.166 | −113 | −93 | −93 | −102 | −60 | 9.10×10¹⁸ |
| 600 | 10²¹ | +0.362 | −59 | −36 | −5 | −39 | −15 | 2.28×10¹⁹ |
| 900 | 10¹⁷ | −0.540 | −788 | −794 | −789 | −789 | −750 | 3.27×10¹⁵ |
| 900 | 3×10¹⁷ | −0.458 | −722 | −703 | −703 | −711 | −660 | 9.41×10¹⁵ |
| 900 | 10¹⁸ | −0.364 | −622 | −600 | −600 | −610 | −557 | 3.12×10¹⁶ |
| 900 | 3×10¹⁸ | −0.279 | −528 | −506 | −506 | −515 | −463 | 9.36×10¹⁶ |
| 900 | 10¹⁹ | −0.184 | −425 | −402 | −402 | −412 | −360 | 3.11×10¹⁷ |
| 900 | 3×10¹⁹ | −0.094 | −332 | −309 | −308 | −319 | −267 | 9.27×10¹⁷ |
| 900 | 10²⁰ | +0.015 | −234 | −210 | −207 | −220 | −170 | 3.02×10¹⁸ |
| 900 | 3×10²⁰ | +0.141 | −153 | −126 | −117 | −136 | −91 | 8.41×10¹⁸ |
| 900 | 10²¹ | +0.352 | −84 | −48 | −17 | −59 | −32 | 2.15×10¹⁹ |

With four different tenths of the k-points left out of the fit, the mean S at 300 K and 10¹⁹ electrons per cm³ is −275.7, −275.9, −275.8 and −275.7.

### With calculated scattering

The power factor S²σ needs the time between collisions, which the calculation of the mobility gave state by state. The figure of merit is zT = S²σT/(κₑ + κₗ), where κₑ is the heat that the carriers conduct and κₗ the lattice's. The means are for grains side by side, which is the most that a polycrystal can conduct. In their Seebeck coefficient each direction counts by its conductivity, whereas AMSET's printout, shown with the mobility, has the plain mean. By convention here, the highest power factor is sought only where the Seebeck coefficient is at least 100 μV/K in size, and the highest zT at any doping. L = κₑ/σT is the Lorenz number, which tends to π²k²/3e² in a metal. The lattice's conductivity is the polymorph's mean from its phonons in the learned potential, with that calculation's limits, which grow when it is hot: 0.93 W/(m K) at 300 K, 0.76 W/(m K) at 600 K and 0.70 W/(m K) at 900 K.

With holes at 300 K, the tensors that AMSET returned give:

| Holes per cm³ | σ (S/cm) | S (μV/K) | S²σ (μW/(cm K²)) | κₑ (W/(m K)) | L (10⁻⁸ V²/K²) | zT |
| --- | --- | --- | --- | --- | --- | --- |
| 3×10¹⁷ | 0.120 | +739 | 0.0652 | 3.26×10⁻⁵ | 0.91 | 0.0021 |
| 10¹⁸ | 0.385 | +636 | 0.156 | 1.06×10⁻⁴ | 0.92 | 0.0050 |
| 3×10¹⁸ | 1.10 | +544 | 0.324 | 3.08×10⁻⁴ | 0.94 | 0.010 |
| 10¹⁹ | 3.39 | +442 | 0.664 | 9.84×10⁻⁴ | 0.97 | 0.021 |
| 3×10¹⁹ | 9.46 | +350 | 1.16 | 0.00284 | 1.00 | 0.037 |
| 10²⁰ | 28.9 | +251 | 1.82 | 0.00894 | 1.03 | 0.058 |
| 3×10²⁰ | 75.9 | +166 | 2.09 | 0.0245 | 1.07 | 0.066 |
| 10²¹ | 190 | +82 | 1.27 | 0.0775 | 1.36 | 0.038 |

The power factor peaks, between those rows, at 2.10 μW/(cm K²), with 2.6×10²⁰ holes per cm³ and S = +177 μV/K. The coarser mesh gives 2.10. The figure of merit peaks, between those rows, at 0.0664, with 2.4×10²⁰ holes per cm³ and S = +182 μV/K. The coarser mesh gives 0.0664. The best row has zT = 2.09×10⁻⁴ W/(m K²) × 300 K / (0.0245 + 0.929) W/(m K) = 0.066.

With holes at 600 K, the tensors that AMSET returned give:

| Holes per cm³ | σ (S/cm) | S (μV/K) | S²σ (μW/(cm K²)) | κₑ (W/(m K)) | L (10⁻⁸ V²/K²) | zT |
| --- | --- | --- | --- | --- | --- | --- |
| 3×10¹⁷ | 0.0395 | +803 | 0.0255 | 1.89×10⁻⁵ | 0.80 | 0.0020 |
| 10¹⁸ | 0.130 | +700 | 0.0637 | 6.04×10⁻⁵ | 0.77 | 0.0050 |
| 3×10¹⁸ | 0.382 | +606 | 0.140 | 1.78×10⁻⁴ | 0.78 | 0.011 |
| 10¹⁹ | 1.23 | +504 | 0.312 | 5.82×10⁻⁴ | 0.79 | 0.025 |
| 3×10¹⁹ | 3.50 | +412 | 0.594 | 0.00170 | 0.81 | 0.047 |
| 10²⁰ | 11.0 | +310 | 1.06 | 0.00553 | 0.84 | 0.083 |
| 3×10²⁰ | 30.8 | +216 | 1.44 | 0.0163 | 0.88 | 0.11 |
| 10²¹ | 87.6 | +113 | 1.11 | 0.0532 | 1.01 | 0.082 |

The power factor peaks, between those rows, at 1.46 μW/(cm K²), with 3.9×10²⁰ holes per cm³ and S = +194 μV/K. The coarser mesh gives 1.46. The figure of merit peaks, between those rows, at 0.113, with 3.6×10²⁰ holes per cm³ and S = +200 μV/K. The coarser mesh gives 0.113. The best row has zT = 1.44×10⁻⁴ W/(m K²) × 600 K / (0.0163 + 0.757) W/(m K) = 0.11.

With holes at 900 K, the tensors that AMSET returned give:

| Holes per cm³ | σ (S/cm) | S (μV/K) | S²σ (μW/(cm K²)) | κₑ (W/(m K)) | L (10⁻⁸ V²/K²) | zT |
| --- | --- | --- | --- | --- | --- | --- |
| 3×10¹⁷ | 0.0217 | +751 | 0.0123 | 2.75×10⁻⁴ | 14.04 | 0.0016 |
| 10¹⁸ | 0.0692 | +715 | 0.0354 | 1.26×10⁻⁴ | 2.02 | 0.0045 |
| 3×10¹⁸ | 0.204 | +628 | 0.0805 | 1.45×10⁻⁴ | 0.79 | 0.010 |
| 10¹⁹ | 0.665 | +526 | 0.184 | 3.89×10⁻⁴ | 0.65 | 0.024 |
| 3×10¹⁹ | 1.93 | +432 | 0.360 | 0.00111 | 0.64 | 0.046 |
| 10²⁰ | 6.12 | +330 | 0.665 | 0.00358 | 0.65 | 0.085 |
| 3×10²⁰ | 17.3 | +234 | 0.951 | 0.0105 | 0.67 | 0.12 |
| 10²¹ | 50.6 | +124 | 0.778 | 0.0334 | 0.73 | 0.095 |

The power factor peaks, between those rows, at 0.981 μW/(cm K²), with 4.4×10²⁰ holes per cm³ and S = +199 μV/K. The coarser mesh gives 0.979. The figure of merit peaks, between those rows, at 0.123, with 4.2×10²⁰ holes per cm³ and S = +205 μV/K. The coarser mesh gives 0.123. The best row has zT = 9.51×10⁻⁵ W/(m K²) × 900 K / (0.0105 + 0.703) W/(m K) = 0.12.

With electrons at 300 K, the tensors that AMSET returned give:

| Electrons per cm³ | σ (S/cm) | S (μV/K) | S²σ (μW/(cm K²)) | κₑ (W/(m K)) | L (10⁻⁸ V²/K²) | zT |
| --- | --- | --- | --- | --- | --- | --- |
| 3×10¹⁷ | 1.05 | −521 | 0.284 | 4.50×10⁻⁴ | 1.43 | 0.0092 |
| 10¹⁸ | 3.29 | −421 | 0.584 | 0.00145 | 1.47 | 0.019 |
| 3×10¹⁸ | 9.07 | −333 | 1.01 | 0.00419 | 1.54 | 0.032 |
| 10¹⁹ | 26.7 | −241 | 1.55 | 0.0133 | 1.66 | 0.049 |
| 3×10¹⁹ | 69.6 | −166 | 1.91 | 0.0377 | 1.81 | 0.059 |
| 10²⁰ | 201 | −99 | 1.98 | 0.115 | 1.90 | 0.057 |
| 3×10²⁰ | 510 | −52 | 1.40 | 0.304 | 1.99 | 0.034 |

The power factor peaks, between those rows, at 2.02 μW/(cm K²), with 6.3×10¹⁹ electrons per cm³ and S = −123 μV/K. The coarser mesh gives 2.05. The figure of merit peaks, between those rows, at 0.0608, with 5.0×10¹⁹ electrons per cm³ and S = −135 μV/K. The coarser mesh gives 0.0619. The best row has zT = 1.91×10⁻⁴ W/(m K²) × 300 K / (0.0377 + 0.929) W/(m K) = 0.059.

With electrons at 600 K, the tensors that AMSET returned give:

| Electrons per cm³ | σ (S/cm) | S (μV/K) | S²σ (μW/(cm K²)) | κₑ (W/(m K)) | L (10⁻⁸ V²/K²) | zT |
| --- | --- | --- | --- | --- | --- | --- |
| 3×10¹⁷ | 0.354 | −639 | 0.145 | 3.65×10⁻⁴ | 1.72 | 0.011 |
| 10¹⁸ | 1.16 | −537 | 0.336 | 0.00120 | 1.72 | 0.027 |
| 3×10¹⁸ | 3.42 | −445 | 0.675 | 0.00352 | 1.72 | 0.053 |
| 10¹⁹ | 10.9 | −345 | 1.31 | 0.0114 | 1.73 | 0.10 |
| 3×10¹⁹ | 31.1 | −258 | 2.07 | 0.0326 | 1.75 | 0.16 |
| 10²⁰ | 94.7 | −169 | 2.71 | 0.101 | 1.78 | 0.19 |
| 3×10²⁰ | 246 | −98 | 2.36 | 0.271 | 1.84 | 0.14 |

The power factor peaks, between those rows, at 2.73 μW/(cm K²), with 1.3×10²⁰ electrons per cm³ and S = −153 μV/K. The coarser mesh gives 2.76. The figure of merit peaks, between those rows, at 0.189, with 9.5×10¹⁹ electrons per cm³ and S = −173 μV/K. The coarser mesh gives 0.191. The best row has zT = 2.71×10⁻⁴ W/(m K²) × 600 K / (0.101 + 0.757) W/(m K) = 0.19.

With electrons at 900 K, the tensors that AMSET returned give:

| Electrons per cm³ | σ (S/cm) | S (μV/K) | S²σ (μW/(cm K²)) | κₑ (W/(m K)) | L (10⁻⁸ V²/K²) | zT |
| --- | --- | --- | --- | --- | --- | --- |
| 3×10¹⁷ | 0.203 | −699 | 0.0991 | 3.21×10⁻⁴ | 1.76 | 0.013 |
| 10¹⁸ | 0.669 | −597 | 0.238 | 9.68×10⁻⁴ | 1.61 | 0.030 |
| 3×10¹⁸ | 1.98 | −504 | 0.503 | 0.00285 | 1.59 | 0.064 |
| 10¹⁹ | 6.48 | −402 | 1.05 | 0.00928 | 1.59 | 0.13 |
| 3×10¹⁹ | 18.8 | −311 | 1.81 | 0.0270 | 1.60 | 0.22 |
| 10²⁰ | 58.6 | −214 | 2.69 | 0.0858 | 1.63 | 0.31 |
| 3×10²⁰ | 155 | −134 | 2.78 | 0.237 | 1.70 | 0.27 |
| 10²¹ | 368 | −67 | 1.66 | 0.654 | 1.98 | 0.11 |

The power factor peaks, between those rows, at 2.88 μW/(cm K²), with 1.8×10²⁰ electrons per cm³ and S = −168 μV/K. The coarser mesh gives 2.90. The figure of merit peaks, between those rows, at 0.311, with 1.3×10²⁰ electrons per cm³ and S = −193 μV/K. The coarser mesh gives 0.313. The best row has zT = 2.69×10⁻⁴ W/(m K²) × 900 K / (0.0858 + 0.703) W/(m K) = 0.31.

κₗ here is the first run's, which a later one replaces, so zT is in doubt.

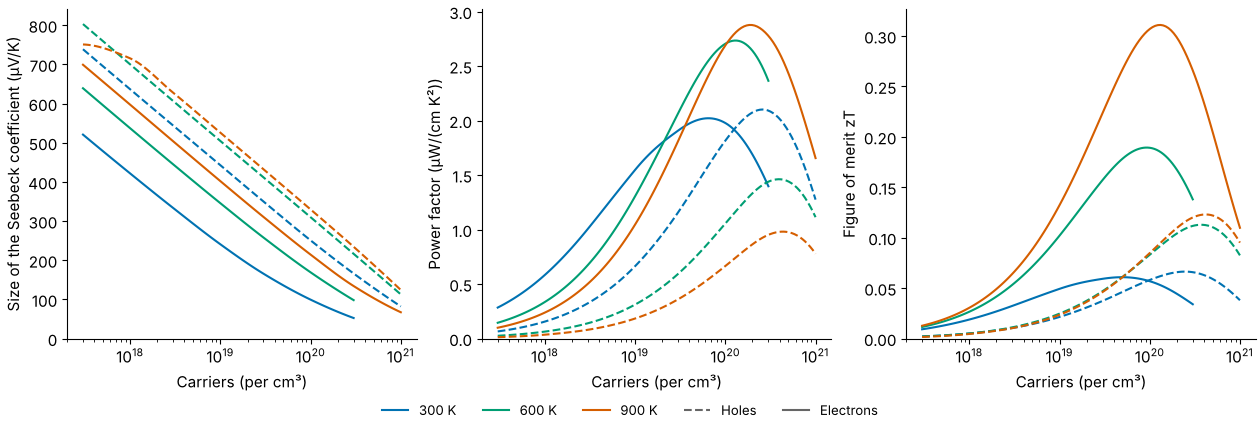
The Seebeck coefficient, power factor and figure of merit of Na2Li3In2Cu3Ag2Sn4S2O12 (F1) against doping, for grains side by side, with calculated scattering rates. Each curve ends at 10²¹ per cm³, or sooner where the Fermi level lies too deep in the band for these sums. The free path is too short for the Boltzmann equation for holes at 300, 600 and 900 K.

### Limits

The error bar on a Seebeck coefficient from the bands alone is its largest change when a tenth of the k-points is left out of the fit. An error bar on a value with calculated scattering is its change on a coarser mesh. That covers the sampling alone, and not the functional or the model. The holes' coupling to polar phonons is α = 2.8, and AMSET's rates are only of the first order in it, so their mobility from the Boltzmann equation is rough. The electrons' coupling to polar phonons is α = 1.6, and AMSET's rates are only of the first order in it, so their mobility from the Boltzmann equation is rough. Along (0.35, −0.11, 0.93) and (−0.05, 0.99, 0.14) the holes' mass is over 3, so their motion that way would be by hopping, and band transport's values along it aren't to be believed. At 300, 600 and 900 K the holes' free path is no more than an atomic spacing, so the Boltzmann equation fails there, with all that rests on it. Spin–orbit coupling is left out of F1-1, though heavy elements make up much of a band edge in the run that relaxed the cell, so that side's mass is uncertain. The error bar on zT also has that of the lattice's conductivity, 29% at 300 K and taken as the same share when hot, added in quadrature. A power factor is only as good as the mobility, whose limits it shares, and so is zT. The bands are taken as rigid, and as they are at 0 K. Whether the crystal can be doped so far, or survives these temperatures, isn't decided here.
